# Raman spectra of a single crystal: Sr4Cu8Si5Se3O24, polymorph S12

The nominal charges in Sr4Cu8Si5Se3O24 are Sr +2, Cu +1, Si +4, Se +4 and O -2.

The modes are from r²SCAN+rVV10, and the response to a field from r²SCAN, in our DFT code.

A single crystal shows a mode's Raman tensor entry by entry. With the laser polarised along i and the analyser along j, a line's area goes as the square of the entry ij, summed over a degenerate mode's partners, times (ν₀ − ν)⁴ (n + 1)/ν, as in a powder. The tensors are those calculated for the Raman spectrum, in the Cartesian axes of the relaxed cell, and are printed in its log.

The largest area is that of the mode at 699 cm⁻¹ (A) in the geometry yy, where the squared entry is 61.0503 Å⁴/amu. With that as 100, at 532 nm and 300 K, the areas are:

| cm⁻¹ | Symmetry | xx | yy | zz | yz | xz | xy |
| --- | --- | --- | --- | --- | --- | --- | --- |
| 48.7 | A | 0.7 | 5.1 | 15.4 | 0.8 | 1.8 | 2.9 |
| 54.8 | A | 1.8 | 12.4 | 2.5 | 0.6 | 0.1 | 0.3 |
| 57.4 | A | 28.5 | 13.4 | 0.5 | 0.2 | 0.0 | 2.0 |
| 63.2 | A | 12.1 | 2.3 | 0.1 | 0.2 | 0.0 | 0.2 |
| 66.7 | A | 2.2 | 3.8 | 0.5 | 0.6 | 1.2 | 0.0 |
| 68.3 | A | 1.0 | 0.1 | 7.4 | 0.2 | 1.0 | 0.1 |
| 69.4 | A | 1.3 | 11.6 | 6.6 | 3.5 | 2.0 | 5.1 |
| 73.9 | A | 8.2 | 0.9 | 1.3 | 0.3 | 0.1 | 0.1 |
| 75.4 | A | 13.8 | 0.1 | 6.3 | 8.3 | 0.0 | 0.7 |
| 75.6 | A | 3.0 | 10.3 | 7.4 | 0.1 | 0.2 | 3.5 |
| 78.1 | A | 0.8 | 0.9 | 3.6 | 1.5 | 0.3 | 0.8 |
| 81.8 | A | 2.0 | 2.4 | 0.7 | 4.7 | 0.0 | 1.2 |
| 84.3 | A | 1.8 | 0.5 | 6.3 | 0.7 | 0.0 | 0.0 |
| 89.3 | A | 0.3 | 4.4 | 0.0 | 6.3 | 0.6 | 6.1 |
| 90.2 | A | 0.2 | 2.5 | 4.8 | 3.1 | 0.7 | 0.5 |
| 94.5 | A | 0.1 | 0.0 | 0.0 | 0.7 | 2.1 | 1.4 |
| 97.0 | A | 3.6 | 0.5 | 2.0 | 0.4 | 0.7 | 0.0 |
| 97.6 | A | 12.7 | 0.5 | 0.2 | 0.2 | 0.0 | 1.2 |
| 99.5 | A | 0.1 | 23.0 | 0.3 | 3.3 | 0.4 | 0.6 |
| 101.6 | A | 0.3 | 3.6 | 0.1 | 3.5 | 0.5 | 0.1 |
| 105.0 | A | 0.1 | 0.1 | 1.2 | 0.2 | 1.7 | 0.2 |
| 108.4 | A | 0.0 | 0.0 | 2.6 | 0.0 | 0.8 | 0.0 |
| 111.7 | A | 2.4 | 0.9 | 1.6 | 0.2 | 2.0 | 2.3 |
| 113.3 | A | 2.8 | 25.4 | 3.2 | 0.4 | 0.0 | 1.5 |
| 116.0 | A | 3.7 | 0.9 | 3.1 | 0.5 | 0.0 | 0.5 |
| 119.6 | A | 0.4 | 0.8 | 0.0 | 0.0 | 0.3 | 0.1 |
| 121.3 | A | 0.2 | 0.1 | 4.8 | 0.1 | 1.8 | 0.0 |
| 124.3 | A | 5.4 | 0.0 | 0.3 | 0.3 | 0.0 | 0.0 |
| 127.4 | A | 0.6 | 1.5 | 0.8 | 0.1 | 0.1 | 0.5 |
| 130.0 | A | 2.4 | 1.4 | 4.0 | 0.9 | 0.5 | 0.0 |
| 132.4 | A | 1.5 | 1.0 | 1.3 | 0.9 | 0.4 | 0.8 |
| 134.6 | A | 9.7 | 0.0 | 0.2 | 0.5 | 0.2 | 0.0 |
| 139.0 | A | 11.0 | 0.3 | 0.1 | 0.1 | 0.1 | 0.0 |
| 141.4 | A | 0.3 | 0.0 | 2.4 | 0.2 | 0.6 | 0.0 |
| 143.0 | A | 3.3 | 3.6 | 0.0 | 0.3 | 0.0 | 5.1 |
| 145.5 | A | 5.3 | 1.9 | 0.3 | 0.1 | 1.9 | 0.0 |
| 149.6 | A | 2.9 | 1.3 | 0.9 | 0.2 | 1.1 | 0.0 |
| 155.3 | A | 0.5 | 0.7 | 1.4 | 0.8 | 0.6 | 3.6 |
| 158.3 | A | 1.8 | 0.8 | 0.2 | 0.2 | 0.0 | 0.6 |
| 160.8 | A | 0.4 | 0.3 | 0.1 | 0.9 | 0.2 | 0.1 |
| 162.2 | A | 0.3 | 0.2 | 0.3 | 0.0 | 0.2 | 0.4 |
| 164.8 | A | 4.9 | 8.0 | 4.2 | 0.4 | 0.5 | 0.0 |
| 171.4 | A | 1.2 | 2.3 | 0.3 | 3.6 | 0.1 | 1.0 |
| 172.4 | A | 5.6 | 0.0 | 0.2 | 0.0 | 0.0 | 0.3 |
| 176.4 | A | 0.1 | 6.9 | 0.1 | 0.0 | 0.0 | 0.0 |
| 181.2 | A | 1.2 | 1.2 | 0.2 | 0.0 | 0.1 | 0.1 |
| 183.3 | A | 1.9 | 5.4 | 0.0 | 0.6 | 1.0 | 0.2 |
| 185.9 | A | 0.2 | 0.6 | 1.9 | 0.0 | 0.6 | 0.6 |
| 192.9 | A | 1.2 | 2.8 | 0.9 | 0.1 | 0.0 | 0.1 |
| 198.3 | A | 0.0 | 2.1 | 0.2 | 0.0 | 0.3 | 0.0 |
| 202.9 | A | 5.4 | 2.3 | 2.7 | 0.1 | 0.0 | 0.7 |
| 208.5 | A | 2.3 | 0.2 | 0.3 | 0.7 | 0.2 | 0.1 |
| 213.7 | A | 0.4 | 0.3 | 0.1 | 0.6 | 0.1 | 0.1 |
| 220.4 | A | 0.5 | 3.3 | 0.0 | 2.6 | 0.0 | 0.0 |
| 224.3 | A | 1.0 | 3.7 | 0.1 | 0.2 | 0.1 | 1.2 |
| 230.6 | A | 0.9 | 3.1 | 8.8 | 0.0 | 0.1 | 0.2 |
| 237.3 | A | 1.1 | 2.5 | 2.5 | 0.6 | 0.2 | 0.2 |
| 249.6 | A | 0.9 | 6.9 | 4.8 | 0.0 | 0.2 | 3.9 |
| 251.5 | A | 0.9 | 2.9 | 2.2 | 3.2 | 0.3 | 0.0 |
| 258.9 | A | 1.9 | 0.1 | 0.9 | 0.0 | 0.2 | 0.3 |
| 270.8 | A | 0.1 | 0.4 | 0.1 | 0.1 | 0.1 | 0.0 |
| 281.8 | A | 0.2 | 0.6 | 1.6 | 0.0 | 0.0 | 0.1 |
| 288.9 | A | 0.4 | 5.4 | 0.5 | 1.4 | 0.1 | 0.1 |
| 290.1 | A | 1.1 | 1.2 | 0.8 | 0.2 | 0.2 | 0.1 |
| 292.5 | A | 0.2 | 1.2 | 0.4 | 0.6 | 0.0 | 0.1 |
| 304.8 | A | 0.6 | 0.3 | 0.4 | 0.0 | 0.1 | 0.0 |
| 306.7 | A | 4.4 | 1.3 | 2.1 | 0.0 | 0.2 | 0.2 |
| 321.8 | A | 0.1 | 6.4 | 2.6 | 1.0 | 0.1 | 0.0 |
| 329.5 | A | 0.4 | 0.0 | 0.1 | 0.2 | 0.5 | 0.0 |
| 331.6 | A | 0.7 | 1.4 | 2.9 | 0.1 | 0.0 | 0.1 |
| 343.9 | A | 3.5 | 2.2 | 0.9 | 0.6 | 0.2 | 0.0 |
| 350.2 | A | 0.9 | 0.2 | 2.4 | 0.0 | 1.6 | 0.1 |
| 361.7 | A | 6.1 | 2.8 | 3.6 | 0.0 | 0.1 | 0.1 |
| 370.9 | A | 10.7 | 6.6 | 0.3 | 0.5 | 0.2 | 1.0 |
| 374.8 | A | 1.2 | 3.4 | 0.9 | 1.1 | 0.0 | 0.4 |
| 377.3 | A | 0.6 | 6.6 | 1.9 | 0.4 | 0.8 | 1.1 |
| 381.1 | A | 0.0 | 6.6 | 0.2 | 0.0 | 1.2 | 0.0 |
| 405.9 | A | 0.4 | 0.1 | 0.2 | 0.1 | 0.1 | 0.1 |
| 412.0 | A | 4.6 | 3.6 | 6.5 | 1.7 | 0.4 | 0.0 |
| 415.6 | A | 0.0 | 0.6 | 0.1 | 0.3 | 0.2 | 0.1 |
| 424.1 | A | 0.6 | 0.4 | 0.4 | 0.3 | 0.0 | 1.0 |
| 429.5 | A | 0.2 | 4.0 | 0.2 | 0.5 | 0.0 | 0.1 |
| 435.1 | A | 1.9 | 3.3 | 0.9 | 0.5 | 0.1 | 0.0 |
| 441.8 | A | 0.2 | 0.2 | 1.4 | 0.2 | 0.2 | 0.3 |
| 447.6 | A | 0.1 | 8.2 | 7.7 | 7.9 | 0.7 | 1.8 |
| 454.0 | A | 0.4 | 0.0 | 0.0 | 0.0 | 0.0 | 0.0 |
| 465.8 | A | 1.0 | 0.0 | 0.4 | 0.6 | 0.0 | 0.1 |
| 477.8 | A | 0.0 | 0.2 | 0.1 | 0.1 | 0.0 | 0.0 |
| 482.9 | A | 0.7 | 1.2 | 0.2 | 0.7 | 0.1 | 0.0 |
| 496.5 | A | 2.9 | 13.7 | 5.0 | 4.1 | 0.1 | 0.9 |
| 499.3 | A | 2.8 | 18.6 | 8.6 | 3.4 | 0.3 | 2.6 |
| 510.4 | A | 2.1 | 46.4 | 35.5 | 0.0 | 0.1 | 2.9 |
| 518.5 | A | 1.9 | 2.7 | 1.6 | 0.7 | 0.3 | 1.6 |
| 523.5 | A | 0.6 | 0.5 | 5.7 | 1.4 | 0.3 | 0.0 |
| 536.4 | A | 1.0 | 0.5 | 3.2 | 0.1 | 0.4 | 0.1 |
| 540.4 | A | 1.1 | 4.8 | 0.5 | 0.4 | 0.8 | 0.1 |
| 548.4 | A | 1.5 | 0.1 | 2.5 | 0.7 | 0.0 | 0.1 |
| 575.0 | A | 0.4 | 0.5 | 0.0 | 0.0 | 0.0 | 0.1 |
| 578.6 | A | 0.0 | 0.5 | 0.0 | 0.0 | 0.0 | 0.0 |
| 584.6 | A | 0.2 | 1.0 | 0.0 | 0.2 | 0.0 | 0.1 |
| 618.2 | A | 0.6 | 28.3 | 2.1 | 0.1 | 0.0 | 0.0 |
| 638.9 | A | 2.8 | 38.9 | 0.6 | 2.1 | 0.0 | 0.6 |
| 656.4 | A | 6.1 | 23.2 | 0.9 | 0.0 | 2.5 | 0.5 |
| 672.5 | A | 0.9 | 2.7 | 0.0 | 0.2 | 0.2 | 0.1 |
| 682.1 | A | 1.3 | 6.3 | 2.4 | 0.1 | 0.5 | 0.5 |
| 686.0 | A | 1.9 | 2.5 | 0.0 | 0.0 | 0.5 | 0.4 |
| 692.1 | A | 0.9 | 10.7 | 4.1 | 0.7 | 2.4 | 2.2 |
| 699.4 | A | 24.1 | 100.0 | 32.6 | 0.2 | 3.0 | 5.1 |
| 715.2 | A | 2.3 | 3.4 | 0.5 | 1.2 | 6.3 | 0.0 |
| 723.4 | A | 0.0 | 0.2 | 2.3 | 0.6 | 0.1 | 0.0 |
| 756.6 | A | 8.9 | 0.0 | 15.7 | 1.9 | 0.6 | 2.5 |
| 767.9 | A | 26.4 | 3.3 | 0.0 | 1.9 | 0.8 | 11.6 |
| 773.2 | A | 52.1 | 82.2 | 65.8 | 0.0 | 0.1 | 5.8 |
| 792.1 | A | 76.5 | 51.6 | 16.9 | 2.1 | 0.0 | 2.6 |
| 838.5 | A | 0.3 | 1.2 | 0.1 | 0.1 | 0.2 | 0.2 |
| 858.5 | A | 2.7 | 4.4 | 1.7 | 0.0 | 0.1 | 0.4 |
| 873.2 | A | 2.1 | 6.0 | 1.6 | 0.2 | 0.2 | 0.2 |
| 901.2 | A | 0.1 | 0.1 | 0.5 | 0.4 | 0.0 | 0.0 |
| 905.4 | A | 0.0 | 0.2 | 1.2 | 0.1 | 0.0 | 0.0 |
| 933.4 | A | 0.0 | 0.0 | 0.0 | 0.0 | 0.3 | 0.0 |
| 953.1 | A | 0.3 | 0.1 | 0.0 | 0.0 | 0.0 | 0.0 |
| 958.0 | A | 0.1 | 0.4 | 0.2 | 0.0 | 0.0 | 0.0 |
| 981.6 | A | 0.1 | 0.4 | 0.2 | 0.0 | 0.2 | 0.0 |
| 1002.7 | A | 0.3 | 0.6 | 0.3 | 0.2 | 0.0 | 0.0 |
| 1027.3 | A | 1.8 | 0.6 | 0.2 | 0.1 | 0.0 | 0.1 |
| 1033.1 | A | 0.3 | 1.5 | 0.7 | 0.1 | 0.1 | 0.2 |
| 1055.0 | A | 1.7 | 0.0 | 2.1 | 0.1 | 0.1 | 0.2 |
| 1068.0 | A | 0.2 | 0.1 | 0.3 | 0.1 | 0.0 | 0.0 |
| 1102.3 | A | 0.3 | 0.1 | 0.0 | 0.1 | 0.0 | 0.1 |

The polar modes' values are for transverse waves, and a geometry that makes a longitudinal or an oblique wave would shift them.

The Raman tensors are static ones, which hold for a laser well below the crystal's electronic transitions. On its k-mesh, r²SCAN+rVV10 gives a gap of 1.94 eV and a smallest direct gap of 1.96 eV. The r²SCAN run for the field gives a gap of 1.97 eV on its own mesh. The laser's 2.33 eV is above every gap calculated here, so the crystal is likely to absorb the light and scatter it resonantly.

These gaps are only a guide to where absorption starts, since semilocal functionals tend to make gaps too small, a k-mesh can miss the band edges, and excitons are left out. The modes' frequencies and symmetries don't depend on the laser, but the strengths are those of scattering far from resonance, and a spectrum measured with this laser may have different ones.

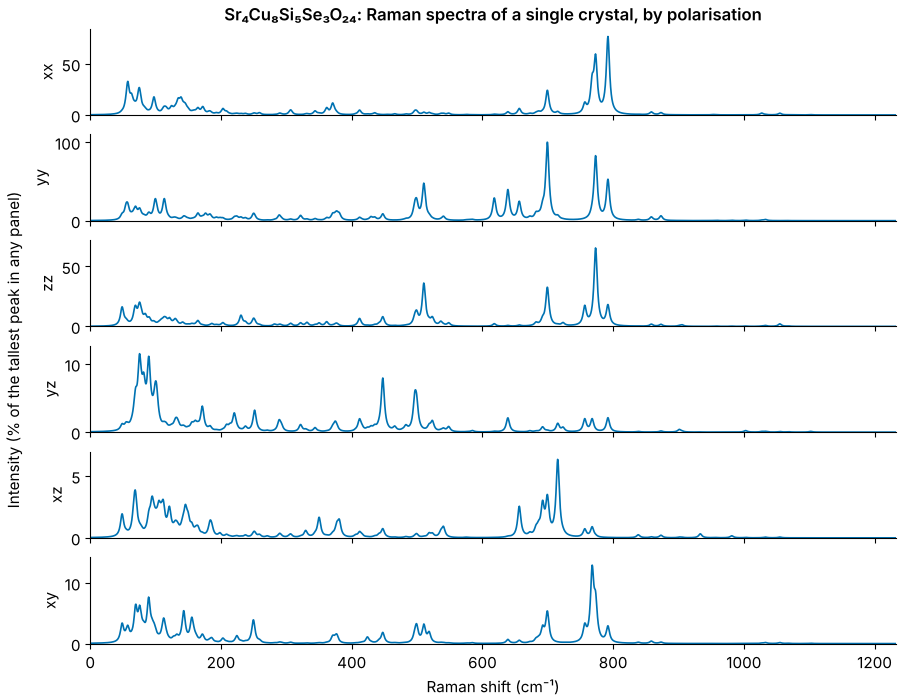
The Raman spectra of a single crystal of polymorph S12 of Sr4Cu8Si5Se3O24 at 532 nm and 300 K, with resonance left out. Each panel's two letters are the Cartesian axes along which the incoming and the scattered light are polarised, and each has its own scale. Lines are drawn 6 cm⁻¹ wide.
